# The electronic structure of K7Na7Tl7Ag7Hg8O18, state by state (part 2 of 2)

The nominal charges in K7Na7Tl7Ag7Hg8O18 are K +1, Na +1, Tl +1, Ag +1, Hg +1 and O -2. A search with a learned interatomic potential found its low states, of which a few were chosen to stand for the rest. The states were relaxed in DFT (VASP 6.6.1, r²SCAN+rVV10, PAW, a cutoff of 600 eV, no spin-orbit coupling and no U), keeping their symmetry. They were picked by the potential's energies, as the lowest states of the close polymorphs and of some unlike ones, with samples of the orderings, so some low states are left out. The relaxations used a coarser k-mesh than the final energies and bands. A structure is given by its space group, its conventional cell in Å and degrees, and one atom of each site, with its Wyckoff position and fractional coordinates. Wave vectors and meshes refer to the primitive cell that was calculated, which isn't always the one printed. An atom's neighbours are those within 1.2 times the distance of its nearest, with each distance scaled by the two atoms' covalent radii, and any within the sum of those radii.

F1-SQS, a special quasirandom structure of polymorph F1, has 54 atoms in the cell that was calculated.
Relaxed:
P1; a 9.711, b 10.441, c 12.003, α 81.6, β 69.8, γ 69.7
K 0.699 0.284 0.999
K 0.018 0.941 0.427
K 0.266 0.989 0.856
K 0.420 0.217 0.670
K 0.931 0.073 0.756
K 0.750 0.583 0.867
K 0.647 0.960 0.383
Na 0.755 0.232 0.263
Na 0.086 0.633 0.532
Na 0.948 0.772 0.841
Na 0.437 0.544 0.192
Na 0.548 0.823 0.977
Na 0.080 0.329 0.323
Na 0.002 0.625 0.022
Tl 0.715 0.924 0.684
Tl 0.042 0.332 0.938
Tl 0.413 0.177 0.174
Tl 0.385 0.839 0.264
Tl 0.746 0.549 0.220
Tl 0.115 0.107 0.162
Tl 0.046 0.360 0.652
Ag 0.288 0.528 0.754
Ag 0.369 0.385 0.961
Ag 0.518 0.105 0.903
Ag 0.989 0.906 0.110
Ag 0.518 0.699 0.429
Ag 0.794 0.577 0.472
Ag 0.230 0.096 0.502
Hg 0.376 0.381 0.425
Hg 0.773 0.295 0.501
Hg 0.597 0.433 0.731
Hg 0.091 0.626 0.267
Hg 0.302 0.679 0.964
Hg 0.693 0.924 0.103
Hg 0.234 0.794 0.622
Hg 0.535 0.724 0.641
O 0.509 0.319 0.262
O 0.189 0.144 0.672
O 0.215 0.689 0.336
O 0.827 0.346 0.772
O 0.990 0.827 0.643
O 0.475 0.520 0.999
O 0.245 0.074 0.332
O 0.723 0.950 0.874
O 0.052 0.532 0.842
O 0.895 0.014 0.262
O 0.739 0.693 0.064
O 0.311 0.905 0.107
O 0.306 0.241 0.898
O 0.018 0.453 0.483
O 0.004 0.519 0.199
O 0.253 0.439 0.592
O 0.101 0.812 0.944
O 0.543 0.790 0.796
K has 1 to 5 O at 2.55–3.16 Å; Na has 2 to 4 O at 2.20–2.59 Å; Tl has 2 to 4 O at 2.16–2.67 Å; Ag has 0 to 2 O at 2.04–2.43 Å; Hg has 0 to 2 O at 1.99–2.65 Å; Ag–Ag contacts of 2.74 Å; Tl–Ag contacts of 2.71 Å.
By those neighbours, the K polyhedra share corners and edges with one another and form chains; the Na polyhedra share corners and edges with one another and form chains; the Tl polyhedra share corners and edges with one another and form isolated groups; the Ag polyhedra share corners with one another and form isolated groups; no two Hg share an anion. All the bonds between cations and anions together form isolated groups and a three-dimensional network.
Volume 19.83 Å³/atom. Energy +70.0 meV/atom above DFT's lowest, where the learned potential had +106.6 above its own lowest of these.
On the final k-mesh, 3×3×2, the largest force is 0.066 eV/Å.
The gap is 0.89 eV, and the smallest direct one 0.91 eV.
The valence top lies at k = (0.333, 0.333, 0.000) in the calculated cell's axes, and is 47% O p, 14% Tl s, 10% Ag d, 8% Hg s and 6% Hg p. Its inverse masses along x, y and z are 0.34, 0.16 and 0.03 per electron mass.
The conduction bottom lies at k = (0.333, 0.333, 0.500) in the calculated cell's axes, and is 40% O p, 20% Tl s, 8% Hg p, 8% Ag d and 5% O s. Its inverse masses along x, y and z are 0.87, 0.61 and 0.03 per electron mass.
The relaxation and the bands in r²SCAN+rVV10 took 14264 s on 16 CPU cores (AMD EPYC), not counting earlier runs of it.
In our DFT code, on that code's own k-mesh, r²SCAN without rVV10 gives a gap of 0.82 eV and the hybrid with 13.2% exact exchange 1.41 eV. That share is 1/ε∞, with ε∞ = 7.55 from r²SCAN's linear response for F1-1. Adding the shift gives 1.48 eV.

S10, an ordered state, has 54 atoms in the cell that was calculated.
Relaxed:
P1; a 10.026, b 10.933, c 11.377, α 74.5, β 71.4, γ 63.1
K 0.438 0.017 0.258
K 0.643 0.829 0.440
K 0.150 0.330 0.311
K 0.540 0.301 0.055
K 0.401 0.923 0.033
K 0.861 0.612 0.177
K 0.709 0.525 0.969
Na 0.079 0.977 0.388
Na 0.999 0.797 0.289
Na 0.325 0.736 0.553
Na 0.883 0.276 0.578
Na 0.918 0.217 0.889
Na 0.265 0.242 0.012
Na 0.731 0.092 0.250
Tl 0.631 0.514 0.436
Tl 0.195 0.578 0.868
Tl 0.746 0.928 0.025
Tl 0.967 0.905 0.721
Tl 0.844 0.561 0.605
Tl 0.571 0.428 0.755
Tl 0.127 0.916 0.946
Ag 0.432 0.028 0.722
Ag 0.394 0.190 0.492
Ag 0.476 0.337 0.604
Ag 0.527 0.378 0.342
Ag 0.935 0.770 0.566
Ag 0.199 0.522 0.544
Ag 0.588 0.142 0.799
Hg 0.282 0.586 0.129
Hg 0.231 0.038 0.600
Hg 0.985 0.193 0.151
Hg 0.193 0.309 0.726
Hg 0.707 0.820 0.784
Hg 0.700 0.077 0.556
Hg 0.463 0.758 0.780
Hg 0.381 0.676 0.261
O 0.183 0.476 0.084
O 0.179 0.113 0.208
O 0.521 0.097 0.001
O 0.468 0.237 0.292
O 0.793 0.267 0.094
O 0.867 0.480 0.428
O 0.170 0.726 0.439
O 0.023 0.058 0.563
O 0.499 0.739 0.342
O 0.571 0.620 0.607
O 0.846 0.963 0.410
O 0.814 0.389 0.748
O 0.210 0.833 0.746
O 0.182 0.149 0.884
O 0.892 0.023 0.881
O 0.446 0.563 0.908
O 0.722 0.755 0.986
O 0.790 0.876 0.204
K has 4 O at 2.52–3.01 Å (uncounted ones from 3.06); Na has 3 or 4 O at 2.16–2.58 Å; Tl has 3 or 4 O at 2.10–2.81 Å; Ag has 0 to 2 O at 2.13–2.60 Å; Hg has 1 to 3 O at 1.97–2.46 Å (uncounted ones from 2.53); Ag–Ag contacts of 2.75 Å; Tl–Ag contacts of 2.71–2.74 Å.
By those neighbours, the K polyhedra share corners and edges with one another and form sheets; the Na polyhedra share corners and edges with one another and form chains; the Tl polyhedra share corners and edges with one another and form isolated groups; the Ag polyhedra share corners with one another and form isolated groups; the Hg polyhedra share corners with one another and form isolated groups. All the bonds between cations and anions together form isolated groups and a three-dimensional network.
Volume 19.30 Å³/atom. Energy +16.9 meV/atom above DFT's lowest, where the learned potential had +4.8 above its own lowest of these.
On the final k-mesh, 3×3×2, the largest force is 0.041 eV/Å.
The gap is 0.97 eV, and the smallest direct one 1.19 eV.
The valence top lies at k = (0.333, 0.000, 0.000) in the calculated cell's axes, and is 48% O p, 16% Tl s, 12% Ag d, 6% Tl p and 4% Hg s. Its inverse masses along x, y and z are 1.10, 0.85 and 0.19 per electron mass.
The conduction bottom lies at k = (0.000, 0.333, 0.500) in the calculated cell's axes, and is 29% O p, 15% Hg s, 14% Tl s, 12% Ag d and 8% Hg p. Its inverse masses along x, y and z are 1.54, 0.62 and 0.25 per electron mass.
The relaxation and the bands in r²SCAN+rVV10 took 10766 s on 16 CPU cores (AMD EPYC).
In our DFT code, on that code's own k-mesh, r²SCAN without rVV10 gives a gap of 0.91 eV and the hybrid with 13.2% exact exchange 1.46 eV. That share is 1/ε∞, with ε∞ = 7.55 from r²SCAN's linear response for F1-1, since this one's own ε∞ wasn't calculated. Adding the shift gives 1.53 eV.

S114, an ordered state, has 54 atoms in the cell that was calculated.
Relaxed:
P1; a 9.286, b 10.476, c 12.064, α 99.9, β 106.0, γ 101.4
K 0.949 0.875 0.992
K 0.620 0.424 0.140
K 0.551 0.674 0.443
K 0.614 0.665 0.979
K 0.263 0.971 0.791
K 0.280 0.613 0.724
K 0.195 0.210 0.034
Na 0.940 0.569 0.000
Na 0.630 0.013 0.024
Na 0.993 0.462 0.217
Na 0.917 0.101 0.777
Na 0.099 0.403 0.864
Na 0.282 0.535 0.118
Na 0.899 0.734 0.711
Tl 0.813 0.272 0.958
Tl 0.957 0.129 0.191
Tl 0.952 0.943 0.545
Tl 0.252 0.776 0.512
Tl 0.902 0.792 0.259
Tl 0.680 0.461 0.741
Tl 0.882 0.573 0.461
Ag 0.765 0.245 0.339
Ag 0.213 0.104 0.380
Ag 0.384 0.035 0.198
Ag 0.142 0.211 0.627
Ag 0.416 0.294 0.850
Ag 0.532 0.122 0.432
Ag 0.415 0.309 0.575
Hg 0.128 0.359 0.467
Hg 0.253 0.792 0.254
Hg 0.639 0.948 0.294
Hg 0.834 0.270 0.574
Hg 0.280 0.779 0.982
Hg 0.534 0.103 0.665
Hg 0.398 0.311 0.333
Hg 0.625 0.865 0.761
O 0.482 0.842 0.857
O 0.111 0.907 0.398
O 0.099 0.540 0.416
O 0.842 0.305 0.761
O 0.773 0.887 0.668
O 0.185 0.212 0.815
O 0.782 0.918 0.154
O 0.065 0.759 0.608
O 0.250 0.967 0.010
O 0.864 0.086 0.963
O 0.763 0.806 0.379
O 0.649 0.390 0.916
O 0.850 0.607 0.148
O 0.301 0.593 0.947
O 0.839 0.645 0.848
O 0.429 0.462 0.252
O 0.044 0.401 0.042
O 0.773 0.243 0.160
K has 2 to 6 O at 2.54–2.97 Å; Na has 3 or 4 O at 2.17–2.59 Å; Tl has 2 to 4 O at 2.04–2.62 Å (uncounted ones from 2.54); Ag has 0 to 2 O at 2.04–2.18 Å; Hg has 1 or 2 O at 1.98–3.46 Å (uncounted ones from 2.77); Ag–Ag contacts of 2.68 Å; Tl–Ag contacts of 2.69 Å.
By those neighbours, the K polyhedra share corners and edges with one another and form chains; the Na polyhedra share corners and edges with one another and form chains; the Tl polyhedra share corners and edges with one another and form isolated groups; the Ag polyhedra share corners with one another and form isolated groups; the Hg polyhedra share corners with one another and form isolated groups. All the bonds between cations and anions together form isolated groups and a three-dimensional network.
Volume 19.87 Å³/atom. Energy +18.4 meV/atom above DFT's lowest, where the learned potential had +11.0 above its own lowest of these.
On the final k-mesh, 3×3×2, the largest force is 0.017 eV/Å.
The gap is 0.87 eV, and the smallest direct one 0.93 eV.
The valence top lies at k = (0.000, 0.333, 0.500) in the calculated cell's axes, and is 45% O p, 16% Ag d, 12% Hg s, 9% Tl s and 6% Hg p. Its inverse masses along x, y and z are -0.18, 0.41 and 0.31 per electron mass.
The conduction bottom lies at k = (0.000, 0.000, 0.000) in the calculated cell's axes, and is 34% O p, 20% Hg p, 12% Ag d, 6% Hg d and 5% Ag s. Its inverse masses along x, y and z are 0.53, 0.21 and 0.25 per electron mass.
The relaxation and the bands in r²SCAN+rVV10 took 27261 s on 16 CPU cores (AMD EPYC).
In our DFT code, on that code's own k-mesh, r²SCAN without rVV10 gives a gap of 0.86 eV and the hybrid with 13.2% exact exchange 1.41 eV. That share is 1/ε∞, with ε∞ = 7.55 from r²SCAN's linear response for F1-1, since this one's own ε∞ wasn't calculated. Adding the shift gives 1.42 eV.

S15, an ordered state, has 54 atoms in the cell that was calculated.
Its relaxation, from the learned potential's structure, with the volume in Å³/atom, the pressure in GPa, the largest force in eV/Å and the energy in meV/atom above the last step's:
19.546 +0.60 0.314 +3.05
19.158 +1.25 0.313 +3.68
19.472 +0.09 0.067 +1.30
19.484 -0.03 0.041 +1.16
19.481 -0.01 0.027 +1.08
19.481 -0.04 0.150 +0.34
19.094 +0.61 0.156 +1.08
19.462 +0.01 0.047 +0.06
19.467 +0.01 0.014 0.00
Relaxed:
P1; a 8.635, b 11.140, c 11.802, α 72.1, β 78.8, γ 79.8
K 0.250 0.594 0.155
K 0.351 0.153 0.625
K 0.308 0.130 0.029
K 0.736 0.145 0.505
K 0.563 0.851 0.159
K 0.115 0.055 0.316
K 0.932 0.721 0.980
Na 0.214 0.693 0.373
Na 0.796 0.096 0.130
Na 0.977 0.140 0.869
Na 0.215 0.304 0.373
Na 0.742 0.967 0.856
Na 0.244 0.687 0.766
Na 0.254 0.458 0.577
Tl 0.475 0.292 0.154
Tl 0.940 0.312 0.595
Tl 0.532 0.422 0.379
Tl 0.012 0.387 0.111
Tl 0.390 0.888 0.878
Tl 0.512 0.024 0.366
Tl 0.581 0.259 0.775
Ag 0.815 0.525 0.297
Ag 0.683 0.461 0.140
Ag 0.751 0.353 0.950
Ag 0.366 0.831 0.507
Ag 0.748 0.516 0.724
Ag 0.454 0.441 0.899
Ag 0.900 0.567 0.495
Hg 0.081 0.905 0.095
Hg 0.051 0.984 0.636
Hg 0.634 0.625 0.905
Hg 0.617 0.814 0.648
Hg 0.865 0.831 0.334
Hg 0.968 0.700 0.636
Hg 0.555 0.583 0.549
Hg 0.135 0.401 0.831
O 0.252 0.861 0.196
O 0.122 0.292 0.726
O 0.620 0.786 0.965
O 0.513 0.346 0.582
O 0.970 0.246 0.016
O 0.480 0.073 0.832
O 0.188 0.510 0.927
O 0.086 0.150 0.511
O 0.490 0.227 0.363
O 0.964 0.668 0.292
O 0.797 0.007 0.347
O 0.007 0.820 0.755
O 0.217 0.275 0.191
O 0.247 0.669 0.575
O 0.531 0.087 0.168
O 0.285 0.489 0.376
O 0.893 0.955 0.009
O 0.820 0.153 0.722
K has 2 to 5 O at 2.53–3.10 Å (uncounted ones from 3.05); Na has 3 or 4 O at 2.24–2.61 Å; Tl has 2 or 3 O at 2.13–2.55 Å; Ag has 0 or 1 O at 2.10–2.31 Å; Hg has 0 to 2 O at 1.98–2.65 Å (uncounted ones from 2.67); Ag–Ag contacts of 2.67–2.73 Å; Tl–Ag contacts of 2.63–2.71 Å.
By those neighbours, the K polyhedra share corners and edges with one another and form isolated groups and sheets; the Na polyhedra share corners and edges with one another and form isolated groups; the Tl polyhedra share corners and edges with one another and form isolated groups; the Ag polyhedra share corners with one another and form isolated groups; the Hg polyhedra share corners with one another and form isolated groups. All the bonds between cations and anions together form isolated groups and a three-dimensional network.

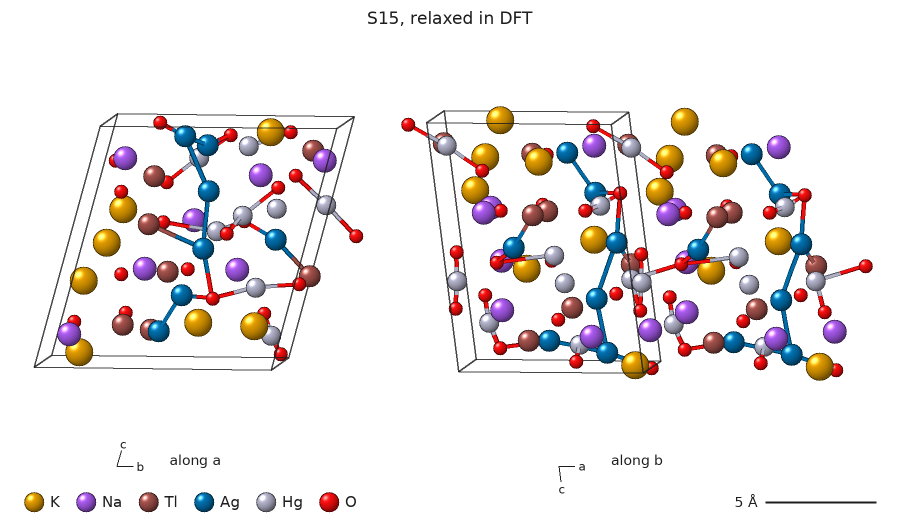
S15, relaxed in DFT, seen along a (left) and along b (right), with its conventional cell outlined. The bonds of K, Na and Tl to oxygen are left out.

Volume 19.47 Å³/atom. Energy +11.8 meV/atom above DFT's lowest, where the learned potential had +5.2 above its own lowest of these.
On the final k-mesh, 3×2×2, the largest force is 0.015 eV/Å.
The gap is 0.79 eV, and the smallest direct one 0.81 eV.
The valence top lies at k = (0.000, 0.500, 0.000) in the calculated cell's axes, and is 46% O p, 14% Hg s, 14% Ag d, 7% Hg p and 6% Hg d. Its inverse masses along x, y and z are 1.56, 0.39 and 0.16 per electron mass.
The conduction bottom lies at k = (0.000, 0.000, 0.500) in the calculated cell's axes, and is 29% O p, 15% Tl s, 12% Hg p, 10% Ag d and 9% Ag s. Its inverse masses along x, y and z are 1.32, 0.70 and 1.61 per electron mass.
The relaxation and the bands in r²SCAN+rVV10 took 23298 s on 16 CPU cores (Intel(R) Xeon(R) Processor).
In our DFT code, on that code's own k-mesh, r²SCAN without rVV10 gives a gap of 0.79 eV and the hybrid with 13.2% exact exchange 1.35 eV. That share is 1/ε∞, with ε∞ = 7.55 from r²SCAN's linear response for F1-1, since this one's own ε∞ wasn't calculated. Adding the shift gives 1.35 eV.
The density of states per eV and atom, smeared by 0.1 eV, against the energy in eV from the valence top. An orbital's share counts only what lies in the atoms' spheres. Energies with no states are left out. Columns: total, O p, K d, Ag d, Hg d, Tl s.
-8.0: 0.46 0.05 0.00 0.00 0.32 0.01
-7.8: 0.54 0.05 0.00 0.01 0.39 0.01
-7.6: 1.05 0.06 0.00 0.02 0.78 0.01
-7.4: 0.97 0.04 0.00 0.02 0.74 0.01
-7.2: 0.90 0.02 0.00 0.01 0.72 0.01
-7.0: 1.05 0.01 0.00 0.02 0.82 0.02
-6.8: 0.97 0.02 0.00 0.04 0.69 0.03
-6.6: 0.79 0.02 0.00 0.03 0.53 0.04
-6.4: 0.68 0.02 0.00 0.03 0.44 0.04
-6.2: 0.43 0.03 0.00 0.03 0.19 0.06
-6.0: 0.40 0.03 0.00 0.07 0.07 0.08
-5.8: 0.28 0.03 0.00 0.06 0.04 0.04
-5.6: 0.28 0.02 0.00 0.09 0.03 0.03
-5.4: 0.39 0.03 0.00 0.19 0.03 0.02
-5.2: 0.47 0.04 0.00 0.24 0.03 0.01
-5.0: 0.53 0.05 0.00 0.27 0.03 0.01
-4.8: 0.61 0.06 0.00 0.32 0.03 0.01
-4.6: 0.81 0.08 0.00 0.46 0.03 0.01
-4.4: 1.02 0.09 0.00 0.65 0.04 0.01
-4.2: 0.99 0.08 0.00 0.66 0.03 0.01
-4.0: 1.05 0.08 0.00 0.72 0.03 0.01
-3.8: 0.68 0.07 0.00 0.43 0.02 0.01
-3.6: 0.55 0.07 0.00 0.31 0.02 0.01
-3.4: 0.46 0.12 0.00 0.18 0.01 0.00
-3.2: 0.55 0.21 0.00 0.11 0.01 0.00
-3.0: 0.58 0.24 0.00 0.09 0.01 0.00
-2.8: 0.61 0.28 0.00 0.08 0.01 0.00
-2.6: 0.57 0.27 0.00 0.05 0.01 0.00
-2.4: 0.68 0.34 0.00 0.04 0.02 0.00
-2.2: 0.82 0.43 0.00 0.05 0.03 0.00
-2.0: 0.82 0.44 0.00 0.05 0.03 0.00
-1.8: 0.97 0.55 0.00 0.05 0.03 0.01
-1.6: 0.89 0.53 0.00 0.03 0.03 0.01
-1.4: 0.89 0.53 0.00 0.03 0.03 0.01
-1.2: 0.68 0.42 0.00 0.01 0.02 0.01
-1.0: 0.26 0.13 0.00 0.01 0.01 0.01
-0.8: 0.24 0.10 0.00 0.02 0.01 0.01
-0.6: 0.23 0.08 0.00 0.02 0.00 0.02
-0.4: 0.21 0.07 0.00 0.02 0.01 0.02
-0.2: 0.13 0.04 0.00 0.01 0.00 0.01
0.0: 0.07 0.02 0.00 0.01 0.00 0.00
0.8: 0.04 0.01 0.00 0.00 0.00 0.00
1.0: 0.13 0.02 0.00 0.01 0.00 0.01
1.2: 0.18 0.03 0.00 0.01 0.01 0.01
1.4: 0.18 0.03 0.00 0.01 0.01 0.01
1.6: 0.20 0.03 0.00 0.01 0.01 0.01
1.8: 0.22 0.03 0.00 0.01 0.01 0.01
2.0: 0.27 0.05 0.00 0.01 0.01 0.01
2.2: 0.31 0.05 0.00 0.01 0.01 0.01
2.4: 0.31 0.05 0.00 0.01 0.01 0.01
2.6: 0.28 0.04 0.00 0.01 0.01 0.02
2.8: 0.26 0.04 0.00 0.01 0.01 0.02
3.0: 0.26 0.04 0.00 0.01 0.01 0.01
3.2: 0.30 0.04 0.01 0.01 0.01 0.01
3.4: 0.30 0.04 0.01 0.01 0.01 0.01
3.6: 0.30 0.04 0.01 0.01 0.01 0.01
3.8: 0.28 0.04 0.01 0.01 0.01 0.01
4.0: 0.31 0.04 0.01 0.01 0.01 0.01
4.2: 0.32 0.04 0.01 0.01 0.01 0.01
4.4: 0.29 0.03 0.01 0.01 0.01 0.01
4.6: 0.30 0.03 0.01 0.01 0.00 0.01
4.8: 0.27 0.03 0.01 0.00 0.00 0.01
5.0: 0.29 0.03 0.02 0.01 0.00 0.01
5.2: 0.31 0.03 0.02 0.01 0.00 0.01
5.4: 0.30 0.03 0.02 0.01 0.00 0.01
5.6: 0.33 0.03 0.02 0.01 0.00 0.01
5.8: 0.38 0.03 0.03 0.01 0.00 0.01
6.0: 0.37 0.03 0.04 0.01 0.00 0.01
6.2: 0.43 0.03 0.06 0.01 0.00 0.01
6.4: 0.44 0.03 0.06 0.01 0.01 0.01
6.6: 0.47 0.03 0.07 0.01 0.01 0.01
6.8: 0.38 0.03 0.06 0.01 0.00 0.01
7.0: 0.46 0.03 0.08 0.01 0.01 0.01
7.2: 0.48 0.03 0.09 0.01 0.00 0.01

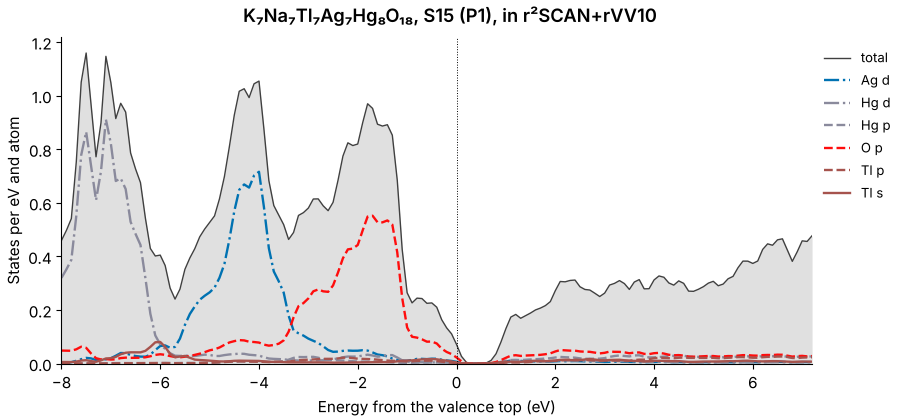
Density of states of S15, smeared by 0.1 eV. The gap on the k-mesh is 0.79 eV. The valence top has most weight on O p, and the conduction bottom on O p. No bands along a path were calculated for this cell of 54 atoms.

S17, an ordered state, has 54 atoms in the cell that was calculated.
Its relaxation, from the learned potential's structure, with the volume in Å³/atom, the pressure in GPa, the largest force in eV/Å and the energy in meV/atom above the last step's:
19.142 +0.52 0.315 +1.38
19.527 -0.23 0.298 +2.26
19.146 +0.05 0.068 +0.04
19.156 +0.04 0.024 0.00
Relaxed:
P1; a 8.914, b 11.045, c 11.217, α 72.3, β 82.7, γ 80.6
K 0.273 0.727 0.390
K 0.208 0.591 0.168
K 0.341 0.135 0.658
K 0.304 0.107 0.047
K 0.732 0.136 0.481
K 0.588 0.869 0.129
K 0.896 0.686 0.004
Na 0.786 0.092 0.153
Na 0.932 0.144 0.885
Na 0.200 0.295 0.392
Na 0.086 0.080 0.345
Na 0.747 0.942 0.843
Na 0.200 0.689 0.808
Na 0.232 0.434 0.612
Tl 0.457 0.278 0.189
Tl 0.920 0.298 0.602
Tl 0.497 0.418 0.412
Tl 0.983 0.362 0.154
Tl 0.387 0.846 0.906
Tl 0.431 0.005 0.395
Tl 0.580 0.221 0.818
Ag 0.781 0.490 0.304
Ag 0.578 0.511 0.119
Ag 0.393 0.439 0.951
Ag 0.607 0.625 0.848
Ag 0.788 0.509 0.686
Ag 0.697 0.359 0.955
Ag 0.986 0.539 0.459
Hg 0.068 0.900 0.071
Hg 0.027 0.976 0.650
Hg 0.478 0.538 0.688
Hg 0.640 0.838 0.625
Hg 0.893 0.823 0.321
Hg 0.983 0.687 0.629
Hg 0.642 0.669 0.449
Hg 0.097 0.390 0.861
O 0.279 0.845 0.128
O 0.100 0.273 0.752
O 0.608 0.706 0.000
O 0.479 0.349 0.626
O 0.912 0.261 0.028
O 0.494 0.025 0.871
O 0.137 0.502 0.967
O 0.074 0.142 0.525
O 0.457 0.213 0.402
O 0.921 0.664 0.258
O 0.883 0.992 0.350
O 0.972 0.813 0.770
O 0.206 0.240 0.211
O 0.253 0.626 0.637
O 0.533 0.078 0.197
O 0.247 0.487 0.400
O 0.859 0.954 0.018
O 0.801 0.141 0.719
K has 3 to 5 O at 2.55–3.03 Å; Na has 3 or 4 O at 2.18–2.47 Å; Tl has 2 or 3 O at 2.17–2.58 Å; Ag has 0 to 2 O at 2.14–2.36 Å; Hg has 0 to 2 O at 1.97–3.07 Å (uncounted ones from 2.57); Ag–Ag contacts of 2.71–2.75 Å.
By those neighbours, the K polyhedra share corners, edges and faces with one another and form chains; the Na polyhedra share corners and edges with one another and form sheets; the Tl polyhedra share corners and edges with one another and form isolated groups; the Ag polyhedra share corners with one another and form isolated groups; the Hg polyhedra share corners with one another and form isolated groups. All the bonds between cations and anions together form isolated groups and a three-dimensional network.

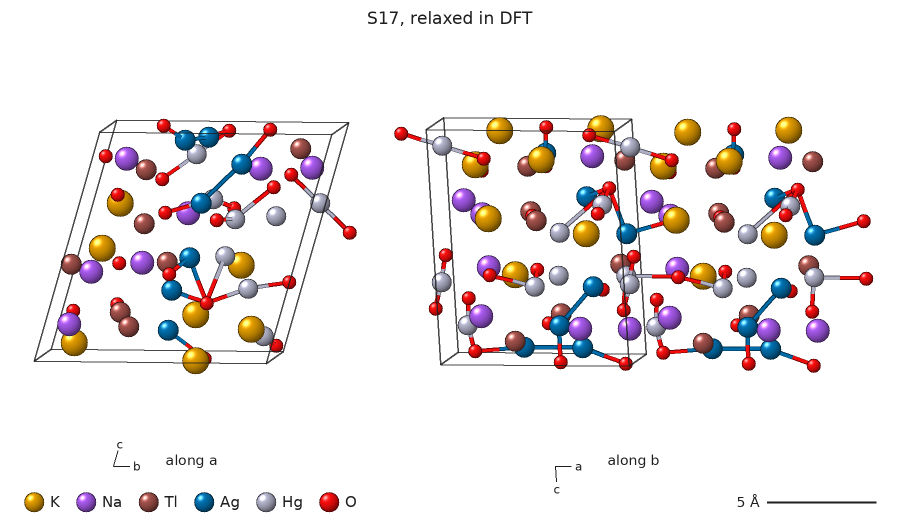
S17, relaxed in DFT, seen along a (left) and along b (right), with its conventional cell outlined. The bonds of K, Na and Tl to oxygen are left out.

Volume 19.16 Å³/atom. Energy +6.6 meV/atom above DFT's lowest, where the learned potential had +5.6 above its own lowest of these.
On the final k-mesh, 3×3×2, the largest force is 0.049 eV/Å.
The gap is 0.96 eV, and the smallest direct one 0.98 eV.
The valence top lies at k = (0.000, 0.333, 0.500) in the calculated cell's axes, and is 46% O p, 14% Tl s, 10% Ag d, 8% Tl p and 5% Hg p. Its inverse masses along x, y and z are 0.70, 0.37 and 0.82 per electron mass.
The conduction bottom lies at k = (0.333, 0.000, 0.500) in the calculated cell's axes, and is 32% O p, 16% Hg p, 14% Tl s, 9% Ag d and 6% Ag s. Its inverse masses along x, y and z are -0.03, 0.27 and 1.32 per electron mass.
The relaxation and the bands in r²SCAN+rVV10 took 18414 s on 16 CPU cores (Intel(R) Xeon(R) Processor @ 2.80GHz).
In our DFT code, on that code's own k-mesh, r²SCAN without rVV10 gives a gap of 0.94 eV and the hybrid with 13.2% exact exchange 1.47 eV. That share is 1/ε∞, with ε∞ = 7.55 from r²SCAN's linear response for F1-1, since this one's own ε∞ wasn't calculated. Adding the shift gives 1.48 eV.
The density of states per eV and atom, smeared by 0.1 eV, against the energy in eV from the valence top. An orbital's share counts only what lies in the atoms' spheres. Energies with no states are left out. Columns: total, O p, K d, Ag d, Hg d, Tl s.
-8.0: 0.32 0.03 0.00 0.00 0.22 0.00
-7.8: 0.54 0.06 0.00 0.00 0.38 0.01
-7.6: 0.88 0.07 0.00 0.01 0.64 0.00
-7.4: 1.01 0.05 0.00 0.01 0.75 0.01
-7.2: 0.84 0.02 0.00 0.02 0.65 0.01
-7.0: 1.01 0.01 0.00 0.02 0.81 0.01
-6.8: 1.07 0.02 0.00 0.03 0.82 0.03
-6.6: 1.00 0.02 0.00 0.03 0.72 0.04
-6.4: 0.75 0.02 0.00 0.02 0.51 0.04
-6.2: 0.49 0.03 0.00 0.02 0.27 0.05
-6.0: 0.32 0.03 0.00 0.03 0.09 0.06
-5.8: 0.24 0.03 0.00 0.04 0.03 0.05
-5.6: 0.24 0.02 0.00 0.06 0.02 0.03
-5.4: 0.37 0.04 0.00 0.11 0.03 0.04
-5.2: 0.47 0.05 0.00 0.19 0.04 0.03
-5.0: 0.60 0.05 0.00 0.32 0.03 0.02
-4.8: 0.56 0.04 0.00 0.32 0.03 0.01
-4.6: 0.76 0.07 0.00 0.43 0.03 0.01
-4.4: 0.87 0.08 0.00 0.53 0.03 0.01
-4.2: 0.88 0.09 0.00 0.55 0.03 0.01
-4.0: 0.92 0.08 0.00 0.59 0.02 0.01
-3.8: 0.89 0.08 0.00 0.59 0.02 0.01
-3.6: 0.83 0.09 0.00 0.51 0.02 0.01
-3.4: 0.63 0.13 0.00 0.29 0.02 0.01
-3.2: 0.44 0.15 0.00 0.12 0.01 0.00
-3.0: 0.55 0.24 0.00 0.08 0.01 0.00
-2.8: 0.61 0.27 0.00 0.08 0.01 0.00
-2.6: 0.57 0.26 0.00 0.06 0.01 0.00
-2.4: 0.58 0.28 0.00 0.05 0.02 0.00
-2.2: 0.63 0.32 0.00 0.05 0.02 0.00
-2.0: 0.75 0.39 0.00 0.05 0.02 0.01
-1.8: 0.93 0.51 0.00 0.06 0.03 0.01
-1.6: 1.00 0.57 0.01 0.05 0.03 0.01
-1.4: 1.09 0.64 0.01 0.05 0.04 0.01
-1.2: 0.87 0.51 0.01 0.04 0.03 0.01
-1.0: 0.42 0.22 0.00 0.02 0.01 0.01
-0.8: 0.27 0.12 0.00 0.02 0.01 0.02
-0.6: 0.24 0.09 0.00 0.02 0.00 0.02
-0.4: 0.19 0.07 0.00 0.02 0.00 0.02
-0.2: 0.13 0.04 0.00 0.01 0.00 0.01
0.0: 0.08 0.03 0.00 0.01 0.00 0.01
0.8: 0.02 0.00 0.00 0.00 0.00 0.00
1.0: 0.20 0.04 0.00 0.01 0.01 0.01
1.2: 0.13 0.03 0.00 0.01 0.01 0.01
1.4: 0.07 0.01 0.00 0.00 0.00 0.00
1.6: 0.20 0.03 0.00 0.01 0.01 0.01
1.8: 0.25 0.04 0.00 0.01 0.01 0.01
2.0: 0.23 0.03 0.00 0.01 0.01 0.01
2.2: 0.28 0.04 0.00 0.01 0.01 0.01
2.4: 0.28 0.04 0.00 0.01 0.01 0.01
2.6: 0.30 0.05 0.00 0.01 0.01 0.01
2.8: 0.32 0.05 0.00 0.01 0.01 0.02
3.0: 0.30 0.05 0.01 0.01 0.01 0.01
3.2: 0.25 0.04 0.01 0.01 0.01 0.01
3.4: 0.23 0.03 0.01 0.01 0.01 0.01
3.6: 0.32 0.04 0.01 0.01 0.01 0.01
3.8: 0.30 0.04 0.01 0.01 0.01 0.01
4.0: 0.30 0.04 0.01 0.01 0.01 0.01
4.2: 0.26 0.03 0.01 0.01 0.01 0.01
4.4: 0.25 0.03 0.01 0.00 0.01 0.01
4.6: 0.30 0.03 0.01 0.01 0.00 0.01
4.8: 0.30 0.03 0.01 0.01 0.00 0.01
5.0: 0.29 0.03 0.02 0.01 0.00 0.01
5.2: 0.29 0.03 0.02 0.01 0.00 0.01
5.4: 0.35 0.03 0.02 0.01 0.01 0.01
5.6: 0.32 0.03 0.02 0.01 0.00 0.01
5.8: 0.34 0.03 0.03 0.01 0.01 0.01
6.0: 0.39 0.03 0.03 0.01 0.01 0.01
6.2: 0.35 0.03 0.03 0.01 0.00 0.01
6.4: 0.39 0.03 0.04 0.01 0.00 0.01
6.6: 0.42 0.03 0.05 0.01 0.00 0.01
6.8: 0.42 0.03 0.07 0.01 0.00 0.01
7.0: 0.45 0.03 0.08 0.01 0.00 0.01
7.2: 0.47 0.03 0.09 0.01 0.00 0.01
7.4: 0.46 0.03 0.09 0.01 0.00 0.01
7.6: 0.42 0.03 0.09 0.00 0.00 0.01

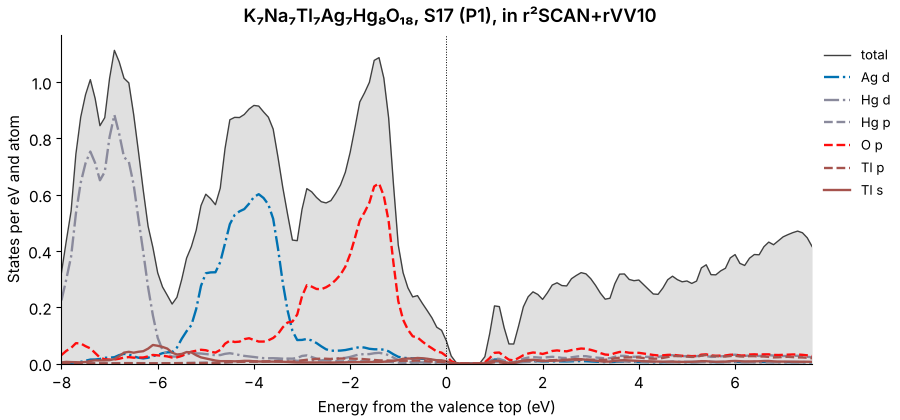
Density of states of S17, smeared by 0.1 eV. The gap on the k-mesh is 0.96 eV. The valence top has most weight on O p, and the conduction bottom on O p. No bands along a path were calculated for this cell of 54 atoms.

S19, an ordered state, has 54 atoms in the cell that was calculated.
Its relaxation, from the learned potential's structure, with the volume in Å³/atom, the pressure in GPa, the largest force in eV/Å and the energy in meV/atom above the last step's:
19.430 +0.51 0.353 +0.41
19.821 -0.18 0.373 +1.34
19.458 +0.20 0.166 -1.13
19.417 +0.02 0.145 -1.23
19.454 -0.03 0.070 -1.53
19.445 +0.06 0.064 -1.55
19.448 +0.03 0.013 -1.62
19.448 +0.06 0.163 +0.54
19.839 -0.62 0.148 +1.45
19.402 +0.09 0.111 +0.05
19.408 +0.04 0.035 0.00
Relaxed:
P1; a 8.660, b 11.215, c 11.647, α 72.2, β 79.8, γ 78.8
K 0.359 0.131 0.618
K 0.294 0.117 0.034
K 0.747 0.154 0.485
K 0.586 0.827 0.169
K 0.114 0.032 0.327
K 0.738 0.935 0.860
K 0.947 0.692 0.000
Na 0.267 0.691 0.388
Na 0.211 0.611 0.193
Na 0.789 0.083 0.142
Na 0.954 0.123 0.883
Na 0.201 0.298 0.369
Na 0.209 0.664 0.796
Na 0.282 0.454 0.597
Tl 0.460 0.274 0.158
Tl 0.954 0.290 0.608
Tl 0.512 0.417 0.376
Tl 0.980 0.367 0.126
Tl 0.385 0.839 0.933
Tl 0.509 0.009 0.371
Tl 0.582 0.285 0.761
Ag 0.807 0.500 0.289
Ag 0.612 0.505 0.124
Ag 0.378 0.490 0.990
Ag 0.379 0.820 0.535
Ag 0.811 0.499 0.693
Ag 0.702 0.350 0.954
Ag 0.989 0.530 0.466
Hg 0.077 0.887 0.111
Hg 0.046 0.974 0.639
Hg 0.672 0.610 0.863
Hg 0.646 0.824 0.643
Hg 0.862 0.808 0.343
Hg 0.990 0.701 0.604
Hg 0.622 0.606 0.498
Hg 0.111 0.367 0.841
O 0.266 0.835 0.201
O 0.136 0.242 0.744
O 0.626 0.710 0.002
O 0.516 0.324 0.576
O 0.929 0.240 0.021
O 0.258 0.679 0.981
O 0.122 0.482 0.940
O 0.088 0.139 0.516
O 0.477 0.218 0.362
O 0.938 0.660 0.266
O 0.796 0.986 0.359
O 0.988 0.812 0.752
O 0.203 0.247 0.194
O 0.264 0.662 0.595
O 0.528 0.070 0.171
O 0.254 0.489 0.388
O 0.885 0.940 0.027
O 0.812 0.146 0.720
K has 2 to 6 O at 2.53–3.09 Å; Na has 3 or 4 O at 2.25–2.68 Å; Tl has 2 or 3 O at 2.15–2.43 Å; Ag has 0 to 2 O at 2.08–2.42 Å; Hg has 0 to 3 O at 1.97–3.48 Å (uncounted ones from 2.60); Tl–Ag contacts of 2.66–2.74 Å.
By those neighbours, the K polyhedra share corners, edges and faces with one another and form sheets; the Na polyhedra share corners and edges with one another and form isolated groups and chains; the Tl polyhedra share corners and edges with one another and form isolated groups; the Ag polyhedra share corners with one another and form isolated groups; the Hg polyhedra share corners with one another and form isolated groups. All the bonds between cations and anions together form isolated groups and a three-dimensional network.

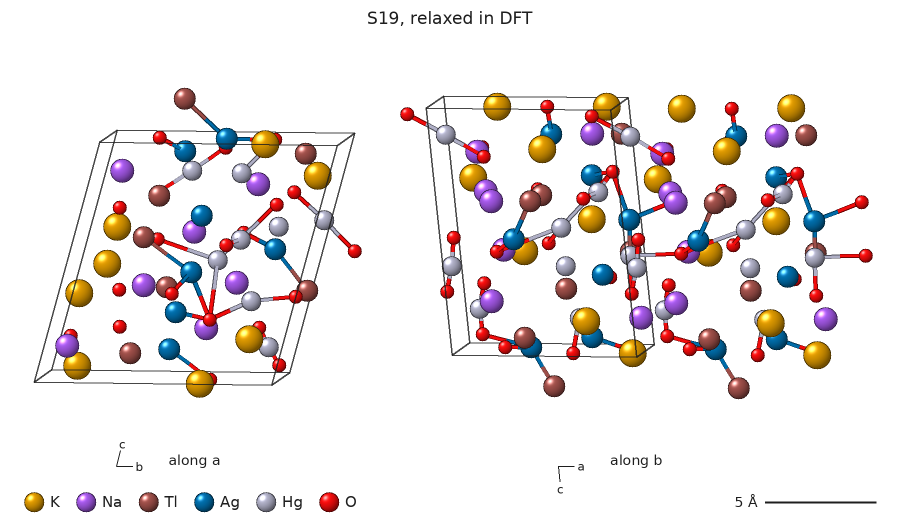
S19, relaxed in DFT, seen along a (left) and along b (right), with its conventional cell outlined. The bonds of K, Na and Tl to oxygen are left out.

Volume 19.41 Å³/atom. Energy +9.9 meV/atom above DFT's lowest, where the learned potential had +6.0 above its own lowest of these.
On the final k-mesh, 3×2×2, the largest force is 0.036 eV/Å.
The gap is 1.10 eV, and the smallest direct one 1.14 eV.
The valence top lies at k = (0.000, 0.500, 0.500) in the calculated cell's axes, and is 48% O p, 15% Hg s, 12% Ag d, 7% Hg d and 7% Hg p. Its inverse masses along x, y and z are 0.97, 0.23 and 0.09 per electron mass.
The conduction bottom lies at k = (0.333, 0.000, 0.000) in the calculated cell's axes, and is 26% O p, 12% Hg p, 9% Tl p, 9% Ag d and 8% Hg d. Its inverse masses along x, y and z are 0.25, 1.24 and 0.13 per electron mass.
The relaxation and the bands in r²SCAN+rVV10 took 22939 s on 16 CPU cores (AMD EPYC).
In our DFT code, on that code's own k-mesh, r²SCAN without rVV10 gives a gap of 1.09 eV and the hybrid with 13.2% exact exchange 1.69 eV. That share is 1/ε∞, with ε∞ = 7.55 from r²SCAN's linear response for F1-1, since this one's own ε∞ wasn't calculated. Adding the shift gives 1.70 eV.
The density of states per eV and atom, smeared by 0.1 eV, against the energy in eV from the valence top. An orbital's share counts only what lies in the atoms' spheres. Energies with no states are left out. Columns: total, O p, K d, Ag d, Hg d, Tl s.
-8.0: 0.23 0.03 0.00 0.00 0.15 0.00
-7.8: 0.45 0.05 0.00 0.00 0.31 0.01
-7.6: 0.91 0.06 0.00 0.01 0.66 0.01
-7.4: 0.93 0.06 0.00 0.01 0.69 0.01
-7.2: 1.00 0.04 0.00 0.02 0.76 0.02
-7.0: 1.08 0.02 0.00 0.02 0.86 0.02
-6.8: 1.05 0.02 0.00 0.02 0.81 0.02
-6.6: 1.06 0.02 0.00 0.03 0.77 0.04
-6.4: 0.76 0.02 0.00 0.02 0.50 0.05
-6.2: 0.48 0.02 0.00 0.01 0.30 0.04
-6.0: 0.20 0.02 0.00 0.01 0.06 0.04
-5.8: 0.33 0.04 0.00 0.03 0.05 0.08
-5.6: 0.39 0.04 0.00 0.05 0.05 0.09
-5.4: 0.20 0.02 0.00 0.04 0.02 0.03
-5.2: 0.18 0.02 0.00 0.06 0.02 0.01
-5.0: 0.37 0.03 0.00 0.17 0.03 0.01
-4.8: 0.54 0.05 0.00 0.25 0.03 0.01
-4.6: 0.70 0.07 0.00 0.38 0.03 0.01
-4.4: 0.88 0.09 0.00 0.54 0.03 0.01
-4.2: 1.11 0.10 0.00 0.71 0.04 0.01
-4.0: 1.05 0.09 0.00 0.69 0.03 0.01
-3.8: 1.04 0.10 0.00 0.67 0.03 0.01
-3.6: 0.79 0.09 0.00 0.49 0.02 0.01
-3.4: 0.66 0.12 0.00 0.33 0.02 0.01
-3.2: 0.44 0.13 0.00 0.13 0.01 0.01
-3.0: 0.54 0.20 0.00 0.11 0.01 0.00
-2.8: 0.69 0.31 0.00 0.09 0.01 0.00
-2.6: 0.58 0.27 0.00 0.06 0.01 0.00
-2.4: 0.63 0.30 0.00 0.05 0.02 0.00
-2.2: 0.66 0.33 0.00 0.05 0.02 0.00
-2.0: 0.79 0.41 0.00 0.06 0.02 0.00
-1.8: 0.90 0.48 0.00 0.06 0.03 0.01
-1.6: 0.97 0.56 0.01 0.06 0.03 0.01
-1.4: 0.97 0.57 0.00 0.05 0.03 0.01
-1.2: 0.89 0.52 0.00 0.05 0.03 0.01
-1.0: 0.46 0.23 0.00 0.04 0.01 0.01
-0.8: 0.36 0.15 0.00 0.04 0.01 0.02
-0.6: 0.24 0.09 0.00 0.02 0.00 0.02
-0.4: 0.12 0.04 0.00 0.01 0.00 0.01
-0.2: 0.16 0.05 0.00 0.01 0.00 0.01
0.0: 0.14 0.05 0.00 0.01 0.00 0.01
0.2: 0.01 0.00 0.00 0.00 0.00 0.00
1.0: 0.05 0.01 0.00 0.00 0.00 0.00
1.2: 0.19 0.03 0.00 0.01 0.01 0.01
1.4: 0.21 0.04 0.00 0.01 0.01 0.01
1.6: 0.21 0.03 0.00 0.01 0.01 0.01
1.8: 0.22 0.04 0.00 0.01 0.01 0.01
2.0: 0.23 0.04 0.00 0.01 0.01 0.01
2.2: 0.27 0.04 0.00 0.01 0.01 0.01
2.4: 0.29 0.05 0.00 0.01 0.01 0.01
2.6: 0.27 0.04 0.00 0.01 0.01 0.01
2.8: 0.24 0.04 0.00 0.01 0.01 0.01
3.0: 0.28 0.04 0.01 0.01 0.01 0.01
3.2: 0.31 0.05 0.01 0.01 0.01 0.01
3.4: 0.29 0.04 0.01 0.01 0.01 0.01
3.6: 0.26 0.04 0.01 0.01 0.01 0.01
3.8: 0.29 0.04 0.01 0.01 0.01 0.01
4.0: 0.34 0.04 0.01 0.01 0.01 0.01
4.2: 0.32 0.04 0.01 0.01 0.01 0.01
4.4: 0.28 0.03 0.01 0.01 0.01 0.01
4.6: 0.34 0.04 0.01 0.01 0.01 0.01
4.8: 0.29 0.03 0.01 0.01 0.00 0.01
5.0: 0.34 0.03 0.02 0.01 0.01 0.01
5.2: 0.29 0.03 0.02 0.01 0.00 0.01
5.4: 0.28 0.03 0.02 0.00 0.00 0.01
5.6: 0.29 0.03 0.02 0.01 0.00 0.01
5.8: 0.35 0.03 0.03 0.01 0.00 0.01
6.0: 0.37 0.03 0.03 0.01 0.01 0.01
6.2: 0.35 0.03 0.04 0.01 0.00 0.01
6.4: 0.41 0.03 0.05 0.01 0.00 0.01
6.6: 0.42 0.03 0.06 0.01 0.00 0.01
6.8: 0.44 0.03 0.07 0.01 0.00 0.01
7.0: 0.44 0.03 0.07 0.01 0.01 0.01
7.2: 0.47 0.03 0.08 0.01 0.01 0.01
7.4: 0.42 0.03 0.08 0.01 0.00 0.01

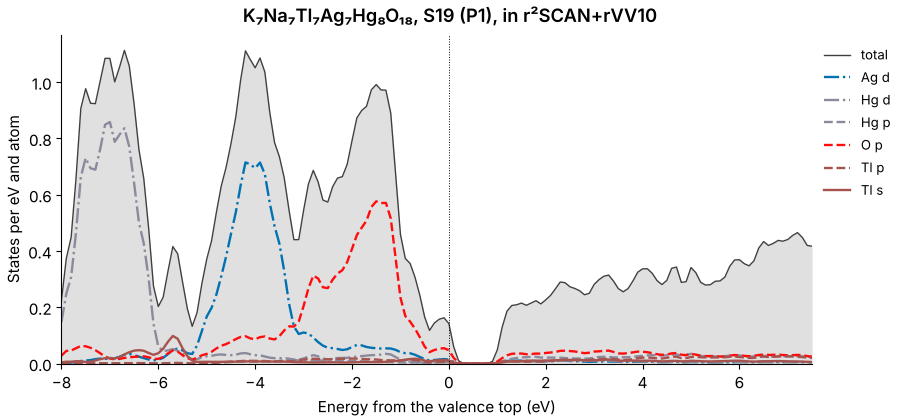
Density of states of S19, smeared by 0.1 eV. The gap on the k-mesh is 1.10 eV. The valence top has most weight on O p, and the conduction bottom on O p. No bands along a path were calculated for this cell of 54 atoms.

S67, an ordered state, has 54 atoms in the cell that was calculated.
Its relaxation, from the learned potential's structure, with the volume in Å³/atom, the pressure in GPa, the largest force in eV/Å and the energy in meV/atom above the last step's:
20.080 +0.41 0.360 +3.81
19.681 +1.02 0.352 +4.24
19.982 +0.01 0.064 +2.00
19.973 +0.02 0.055 +1.90
19.973 +0.04 0.039 +1.89
19.973 0.00 0.101 +0.29
19.576 +0.65 0.108 +0.97
19.948 -0.01 0.076 +0.06
19.917 +0.07 0.084 +0.08
19.948 +0.02 0.137 +2.15
20.350 -0.58 0.124 +2.85
19.967 +0.03 0.033 +1.88
19.967 -0.01 0.117 +0.31
19.570 +0.65 0.118 +1.06
19.933 +0.02 0.063 +0.04
19.943 +0.01 0.031 0.00
Relaxed:
P1; a 9.021, b 10.835, c 11.946, α 99.2, β 105.0, γ 101.6
K 0.949 0.883 0.965
K 0.661 0.447 0.166
K 0.488 0.602 0.419
K 0.611 0.680 0.962
K 0.234 0.967 0.781
K 0.588 0.031 0.030
K 0.212 0.214 0.032
Na 0.928 0.572 0.019
Na 0.032 0.444 0.225
Na 0.905 0.881 0.533
Na 0.929 0.115 0.782
Na 0.106 0.418 0.857
Na 0.300 0.527 0.105
Na 0.910 0.712 0.708
Tl 0.826 0.282 0.960
Tl 0.281 0.630 0.712
Tl 0.967 0.112 0.181
Tl 0.271 0.820 0.510
Tl 0.874 0.812 0.264
Tl 0.688 0.463 0.751
Tl 0.927 0.583 0.445
Ag 0.203 0.104 0.407
Ag 0.331 0.000 0.218
Ag 0.157 0.235 0.634
Ag 0.428 0.299 0.858
Ag 0.541 0.125 0.438
Ag 0.834 0.275 0.588
Ag 0.440 0.308 0.574
Hg 0.793 0.251 0.361
Hg 0.160 0.382 0.481
Hg 0.203 0.737 0.240
Hg 0.573 0.900 0.332
Hg 0.279 0.783 0.986
Hg 0.548 0.115 0.682
Hg 0.381 0.282 0.324
Hg 0.645 0.871 0.751
O 0.464 0.835 0.818
O 0.072 0.921 0.422
O 0.171 0.551 0.414
O 0.845 0.306 0.769
O 0.845 0.901 0.705
O 0.191 0.207 0.808
O 0.788 0.906 0.127
O 0.091 0.748 0.612
O 0.263 0.967 0.020
O 0.875 0.101 0.967
O 0.704 0.756 0.361
O 0.663 0.405 0.937
O 0.923 0.630 0.209
O 0.305 0.606 0.942
O 0.846 0.641 0.856
O 0.405 0.411 0.221
O 0.054 0.413 0.038
O 0.805 0.255 0.184
K has 3 to 5 O at 2.53–3.08 Å; Na has 3 or 4 O at 2.18–2.58 Å; Tl has 2 to 4 O at 2.10–2.83 Å (uncounted ones from 2.78); Ag has 0 to 2 O at 2.06–2.24 Å; Hg has 1 or 2 O at 1.98–2.87 Å; Ag–Hg contacts of 2.61 Å; Tl–Ag contacts of 2.68 Å.
By those neighbours, the K polyhedra share corners and edges with one another and form sheets; the Na polyhedra share corners and edges with one another and form chains; the Tl polyhedra share corners and edges with one another and form isolated groups; the Ag polyhedra share corners with one another and form isolated groups; no two Hg share an anion. All the bonds between cations and anions together form isolated groups and a three-dimensional network.

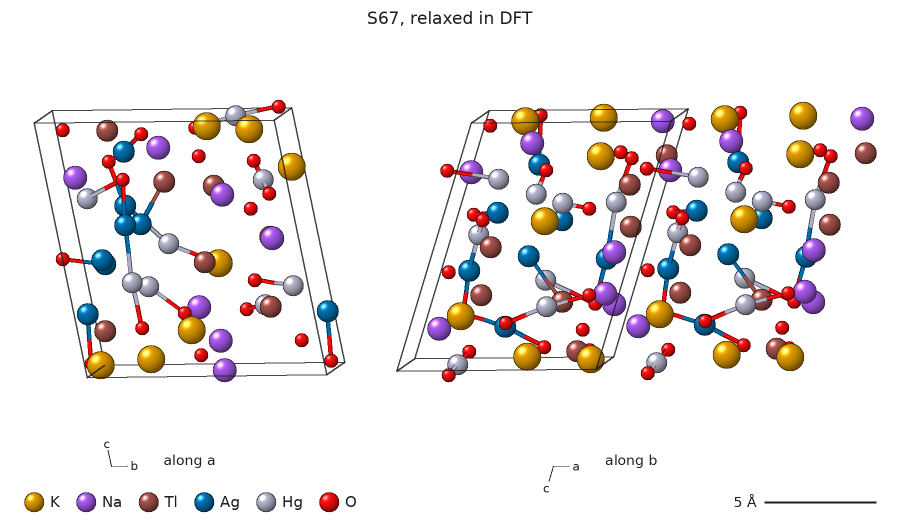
S67, relaxed in DFT, seen along a (left) and along b (right), with its conventional cell outlined. The bonds of K, Na and Tl to oxygen are left out.

Volume 19.94 Å³/atom. Energy +15.2 meV/atom above DFT's lowest, where the learned potential had +9.6 above its own lowest of these.
On the final k-mesh, 3×3×2, the largest force is 0.032 eV/Å.
The gap is 0.83 eV, and the smallest direct one 0.89 eV.
The valence top lies at k = (-0.333, 0.333, 0.500) in the calculated cell's axes, and is 42% O p, 14% Ag d, 13% Hg s, 10% Tl s and 7% Hg p. Its inverse masses along x, y and z are 0.52, 1.11 and 0.13 per electron mass.
The conduction bottom lies at k = (0.000, 0.000, 0.500) in the calculated cell's axes, and is 32% O p, 14% Tl s, 11% Hg p, 10% Ag d and 6% Ag s. Its inverse masses along x, y and z are 1.01, 0.65 and 1.68 per electron mass.
The relaxation and the bands in r²SCAN+rVV10 took 17924 s on 16 CPU cores (AMD EPYC), not counting earlier runs of it.
In our DFT code, on that code's own k-mesh, r²SCAN without rVV10 gives a gap of 0.89 eV and the hybrid with 13.2% exact exchange 1.47 eV. That share is 1/ε∞, with ε∞ = 7.55 from r²SCAN's linear response for F1-1, since this one's own ε∞ wasn't calculated. Adding the shift gives 1.41 eV.
The density of states per eV and atom, smeared by 0.1 eV, against the energy in eV from the valence top. An orbital's share counts only what lies in the atoms' spheres. Energies with no states are left out. Columns: total, O p, K d, Ag d, Hg d, Tl s.
-8.0: 0.01 0.00 0.00 0.00 0.01 0.00
-7.8: 0.19 0.03 0.00 0.00 0.12 0.00
-7.6: 0.59 0.05 0.00 0.02 0.41 0.00
-7.4: 1.00 0.04 0.00 0.03 0.74 0.01
-7.2: 1.28 0.04 0.00 0.03 0.99 0.01
-7.0: 1.21 0.03 0.00 0.03 0.94 0.01
-6.8: 1.20 0.02 0.00 0.03 0.94 0.02
-6.6: 1.24 0.01 0.00 0.02 1.00 0.02
-6.4: 0.59 0.01 0.00 0.01 0.43 0.02
-6.2: 0.47 0.04 0.00 0.02 0.25 0.05
-6.0: 0.24 0.03 0.00 0.02 0.04 0.05
-5.8: 0.28 0.03 0.00 0.02 0.05 0.06
-5.6: 0.33 0.05 0.00 0.04 0.05 0.07
-5.4: 0.39 0.06 0.00 0.09 0.03 0.06
-5.2: 0.44 0.05 0.00 0.16 0.04 0.03
-5.0: 0.64 0.05 0.00 0.32 0.05 0.02
-4.8: 0.58 0.05 0.00 0.30 0.04 0.02
-4.6: 0.56 0.06 0.00 0.30 0.03 0.01
-4.4: 0.69 0.07 0.00 0.37 0.03 0.01
-4.2: 0.77 0.08 0.00 0.46 0.03 0.01
-4.0: 0.93 0.09 0.00 0.59 0.03 0.01
-3.8: 1.11 0.10 0.00 0.73 0.03 0.01
-3.6: 0.96 0.11 0.00 0.59 0.02 0.01
-3.4: 0.62 0.08 0.00 0.36 0.01 0.01
-3.2: 0.37 0.08 0.00 0.16 0.01 0.00
-3.0: 0.44 0.16 0.00 0.11 0.01 0.00
-2.8: 0.64 0.27 0.00 0.11 0.01 0.00
-2.6: 0.60 0.27 0.00 0.07 0.01 0.00
-2.4: 0.78 0.38 0.00 0.07 0.02 0.00
-2.2: 0.71 0.36 0.00 0.05 0.02 0.00
-2.0: 0.80 0.41 0.00 0.06 0.02 0.00
-1.8: 0.89 0.49 0.00 0.06 0.02 0.00
-1.6: 0.98 0.56 0.01 0.06 0.03 0.00
-1.4: 1.11 0.64 0.01 0.07 0.03 0.00
-1.2: 0.83 0.46 0.00 0.06 0.02 0.01
-1.0: 0.46 0.24 0.00 0.03 0.01 0.02
-0.8: 0.37 0.17 0.00 0.02 0.01 0.03
-0.6: 0.30 0.12 0.00 0.02 0.01 0.03
-0.4: 0.13 0.05 0.00 0.01 0.00 0.01
-0.2: 0.08 0.02 0.00 0.01 0.00 0.00
0.0: 0.11 0.03 0.00 0.01 0.00 0.01
0.2: 0.01 0.00 0.00 0.00 0.00 0.00
0.8: 0.06 0.01 0.00 0.00 0.00 0.00
1.0: 0.13 0.02 0.00 0.01 0.00 0.01
1.2: 0.15 0.03 0.00 0.01 0.01 0.01
1.4: 0.21 0.04 0.00 0.01 0.01 0.01
1.6: 0.21 0.04 0.00 0.01 0.01 0.01
1.8: 0.24 0.05 0.00 0.01 0.01 0.02
2.0: 0.20 0.04 0.00 0.01 0.01 0.01
2.2: 0.22 0.04 0.00 0.01 0.01 0.01
2.4: 0.31 0.05 0.00 0.01 0.01 0.02
2.6: 0.28 0.05 0.00 0.01 0.01 0.02
2.8: 0.22 0.03 0.00 0.01 0.01 0.01
3.0: 0.29 0.04 0.00 0.01 0.01 0.01
3.2: 0.26 0.04 0.00 0.01 0.01 0.01
3.4: 0.28 0.04 0.01 0.01 0.01 0.01
3.6: 0.25 0.03 0.00 0.01 0.01 0.01
3.8: 0.31 0.04 0.01 0.01 0.01 0.01
4.0: 0.30 0.04 0.01 0.01 0.01 0.01
4.2: 0.33 0.04 0.01 0.01 0.01 0.01
4.4: 0.35 0.04 0.01 0.01 0.01 0.01
4.6: 0.41 0.04 0.02 0.01 0.01 0.01
4.8: 0.36 0.03 0.02 0.01 0.01 0.01
5.0: 0.34 0.03 0.02 0.01 0.01 0.01
5.2: 0.31 0.03 0.02 0.01 0.00 0.01
5.4: 0.25 0.02 0.02 0.00 0.00 0.00
5.6: 0.31 0.03 0.02 0.00 0.00 0.00
5.8: 0.32 0.03 0.03 0.00 0.00 0.00
6.0: 0.38 0.03 0.04 0.01 0.00 0.01
6.2: 0.39 0.03 0.04 0.01 0.00 0.01
6.4: 0.43 0.03 0.05 0.01 0.01 0.01
6.6: 0.46 0.03 0.05 0.01 0.01 0.01
6.8: 0.43 0.03 0.06 0.01 0.01 0.01
7.0: 0.45 0.03 0.07 0.01 0.01 0.00
7.2: 0.45 0.03 0.07 0.01 0.01 0.00
7.4: 0.39 0.02 0.07 0.01 0.00 0.00

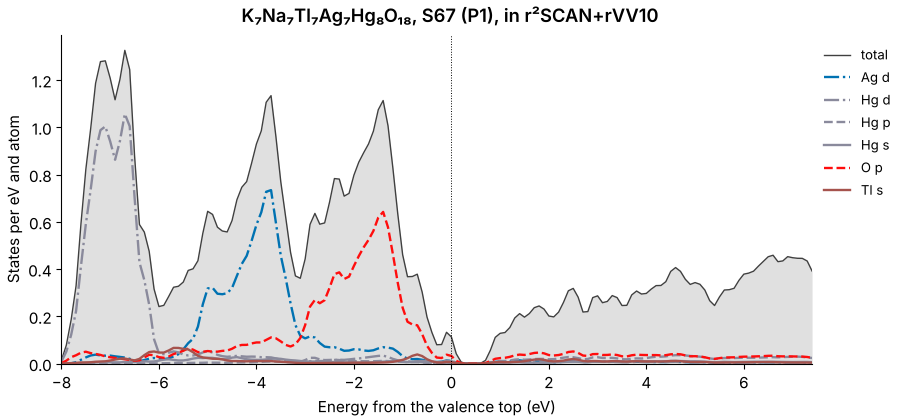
Density of states of S67, smeared by 0.1 eV. The gap on the k-mesh is 0.83 eV. The valence top has most weight on O p, and the conduction bottom on O p. No bands along a path were calculated for this cell of 54 atoms.

S89, an ordered state of polymorph S67, has 54 atoms in the cell that was calculated.
Relaxed:
P1; a 9.018, b 10.834, c 11.946, α 99.4, β 104.7, γ 101.9
K 0.945 0.886 0.966
K 0.657 0.450 0.166
K 0.482 0.606 0.418
K 0.607 0.684 0.961
K 0.224 0.967 0.779
K 0.584 0.034 0.029
K 0.206 0.217 0.032
Na 0.925 0.575 0.019
Na 0.032 0.448 0.223
Na 0.901 0.879 0.532
Na 0.925 0.118 0.783
Na 0.105 0.420 0.857
Na 0.299 0.534 0.104
Na 0.902 0.712 0.706
Tl 0.824 0.284 0.966
Tl 0.275 0.631 0.709
Tl 0.960 0.117 0.184
Tl 0.264 0.820 0.508
Tl 0.872 0.815 0.263
Tl 0.685 0.464 0.753
Tl 0.921 0.578 0.442
Ag 0.797 0.262 0.352
Ag 0.202 0.108 0.404
Ag 0.330 0.004 0.215
Ag 0.162 0.234 0.633
Ag 0.427 0.300 0.859
Ag 0.543 0.129 0.431
Ag 0.442 0.313 0.570
Hg 0.155 0.376 0.475
Hg 0.199 0.744 0.237
Hg 0.574 0.903 0.328
Hg 0.836 0.276 0.581
Hg 0.274 0.785 0.983
Hg 0.530 0.112 0.675
Hg 0.387 0.286 0.321
Hg 0.642 0.875 0.750
O 0.458 0.838 0.814
O 0.071 0.925 0.421
O 0.166 0.549 0.414
O 0.846 0.310 0.767
O 0.843 0.904 0.705
O 0.188 0.209 0.807
O 0.782 0.908 0.127
O 0.084 0.747 0.609
O 0.259 0.970 0.017
O 0.872 0.103 0.966
O 0.701 0.758 0.359
O 0.661 0.407 0.938
O 0.923 0.633 0.211
O 0.302 0.610 0.940
O 0.842 0.645 0.857
O 0.398 0.417 0.218
O 0.052 0.417 0.037
O 0.802 0.260 0.175
K has 3 to 5 O at 2.54–3.22 Å; Na has 3 or 4 O at 2.17–2.57 Å; Tl has 2 to 4 O at 2.10–2.76 Å (uncounted ones from 2.60); Ag has 0 to 2 O at 2.06–2.23 Å; Hg has 1 or 2 O at 1.97–3.00 Å (uncounted ones from 2.96); Ag–Ag contacts of 2.73 Å; Ag–Hg contacts of 2.62 Å; Tl–Ag contacts of 2.68 Å.
By those neighbours, the K polyhedra share corners and edges with one another and form sheets; the Na polyhedra share corners and edges with one another and form chains; the Tl polyhedra share corners and edges with one another and form isolated groups; the Ag polyhedra share corners with one another and form isolated groups; the Hg polyhedra share corners with one another and form isolated groups. All the bonds between cations and anions together form isolated groups and a three-dimensional network.
Volume 19.92 Å³/atom. Energy +16.0 meV/atom above DFT's lowest, where the learned potential had +10.3 above its own lowest of these.
On the final k-mesh, 3×3×2, the largest force is 0.037 eV/Å.
The gap is 0.79 eV, and the smallest direct one 0.85 eV.
The valence top lies at k = (-0.333, 0.333, 0.500) in the calculated cell's axes, and is 43% O p, 14% Ag d, 12% Hg s, 9% Tl s and 7% Hg p. Its inverse masses along x, y and z are 0.67, 1.20 and 0.24 per electron mass.
The conduction bottom lies at k = (0.000, 0.000, 0.500) in the calculated cell's axes, and is 31% O p, 16% Hg p, 12% Ag d, 12% Tl s and 6% Ag s. Its inverse masses along x, y and z are 0.83, 0.40 and 1.17 per electron mass.
The relaxation and the bands in r²SCAN+rVV10 took 22301 s on 16 CPU cores (Intel(R) Xeon(R) Processor).
In our DFT code, on that code's own k-mesh, r²SCAN without rVV10 gives a gap of 0.85 eV and the hybrid with 13.2% exact exchange 1.41 eV. That share is 1/ε∞, with ε∞ = 7.55 from r²SCAN's linear response for F1-1, since this one's own ε∞ wasn't calculated. Adding the shift gives 1.35 eV.

S91, an ordered state, has 54 atoms in the cell that was calculated.
Relaxed:
P1; a 9.344, b 10.292, c 12.164, α 98.0, β 106.2, γ 100.3
K 0.918 0.858 0.011
K 0.610 0.422 0.131
K 0.540 0.643 0.411
K 0.588 0.668 0.990
K 0.286 0.983 0.787
K 0.300 0.621 0.732
K 0.191 0.192 0.032
Na 0.896 0.554 0.977
Na 0.628 0.017 0.034
Na 0.960 0.453 0.204
Na 0.945 0.096 0.793
Na 0.090 0.406 0.862
Na 0.247 0.535 0.112
Na 0.950 0.779 0.753
Tl 0.797 0.265 0.938
Tl 0.949 0.132 0.191
Tl 0.997 0.943 0.545
Tl 0.256 0.756 0.495
Tl 0.910 0.773 0.270
Tl 0.660 0.478 0.727
Tl 0.891 0.592 0.506
Ag 0.770 0.253 0.353
Ag 0.194 0.118 0.392
Ag 0.676 0.960 0.528
Ag 0.139 0.222 0.624
Ag 0.409 0.305 0.847
Ag 0.500 0.105 0.410
Ag 0.405 0.322 0.565
Hg 0.117 0.378 0.462
Hg 0.285 0.856 0.239
Hg 0.657 0.954 0.304
Hg 0.823 0.271 0.578
Hg 0.225 0.768 0.954
Hg 0.532 0.121 0.662
Hg 0.392 0.305 0.324
Hg 0.635 0.872 0.777
O 0.492 0.849 0.871
O 0.115 0.900 0.392
O 0.061 0.552 0.397
O 0.831 0.312 0.762
O 0.783 0.902 0.686
O 0.183 0.223 0.810
O 0.769 0.917 0.174
O 0.102 0.768 0.623
O 0.144 0.932 0.934
O 0.847 0.080 0.970
O 0.804 0.774 0.409
O 0.639 0.396 0.910
O 0.837 0.615 0.133
O 0.287 0.592 0.948
O 0.803 0.657 0.837
O 0.408 0.450 0.229
O 0.020 0.393 0.033
O 0.759 0.239 0.175
K has 2 to 6 O at 2.54–3.10 Å (uncounted ones from 3.16); Na has 3 or 4 O at 2.17–2.66 Å; Tl has 1 to 4 O at 2.02–2.54 Å (uncounted ones from 2.53); Ag has 0 to 2 O at 2.03–2.23 Å; Hg has 1 or 2 O at 1.99–3.51 Å (uncounted ones from 2.75); Ag–Hg contacts of 2.62 Å; Ag–Ag contacts of 2.67 Å; Tl–Ag contacts of 2.70 Å.
By those neighbours, the K polyhedra share corners and edges with one another and form chains; the Na polyhedra share corners and edges with one another and form chains; the Tl polyhedra share corners and edges with one another and form isolated groups; the Ag polyhedra share corners with one another and form isolated groups; the Hg polyhedra share corners with one another and form isolated groups. All the bonds between cations and anions together form isolated groups and a three-dimensional network.
Volume 20.05 Å³/atom. Energy +18.1 meV/atom above DFT's lowest, where the learned potential had +10.3 above its own lowest of these.
On the final k-mesh, 3×3×2, the largest force is 0.059 eV/Å.
The gap is 0.99 eV, and direct to within 0.005 eV.
The valence top lies at k = (0.333, 0.333, 0.500) in the calculated cell's axes, and is 43% O p, 14% Ag d, 12% Tl s, 12% Hg s and 6% Hg p. Its inverse masses along x, y and z are 0.49, 0.20 and 0.03 per electron mass.
The conduction bottom lies at k = (0.333, 0.000, 0.000) in the calculated cell's axes, and is 36% O p, 17% Hg p, 8% Ag d, 8% Tl s and 6% Hg d. Its inverse masses along x, y and z are 0.44, 0.10 and 1.39 per electron mass.
The relaxation and the bands in r²SCAN+rVV10 took 9106 s on 16 CPU cores (AMD EPYC).
In our DFT code, on that code's own k-mesh, r²SCAN without rVV10 gives a gap of 0.98 eV and the hybrid with 13.2% exact exchange 1.55 eV. That share is 1/ε∞, with ε∞ = 7.55 from r²SCAN's linear response for F1-1, since this one's own ε∞ wasn't calculated. Adding the shift gives 1.56 eV.
